# Powder patterns and thermal motion: Na2Cu4TeCl8, polymorph S777

DFT here is VASP in r²SCAN+rVV10.

The nominal charges in Na2Cu4TeCl8 are Na +1, Cu +2, Te -2 and Cl -1.

The phonons here are calculated in the learned interatomic potential that was used for the structure search.

A powder pattern is how a laboratory would recognise the phase. The lines' places follow from the cell by Bragg's law, λ = 2d sin θ, and their strengths from the structure factor F = Σ f·exp(−2π² g·U·g)·exp(2πi g·r), summed over the atoms. Here g is the reciprocal vector of length 1/d, r an atom's place, U its tensor of mean square displacements, and f its scattering strength. For X-rays f starts at the atomic number and falls with sin θ/λ, and for neutrons it's a fixed length, which doesn't grow with the atomic number. Both come from standard tables for neutral, natural atoms. The wavelength is set to λ = 1.5406 Å (copper Kα₁) throughout.

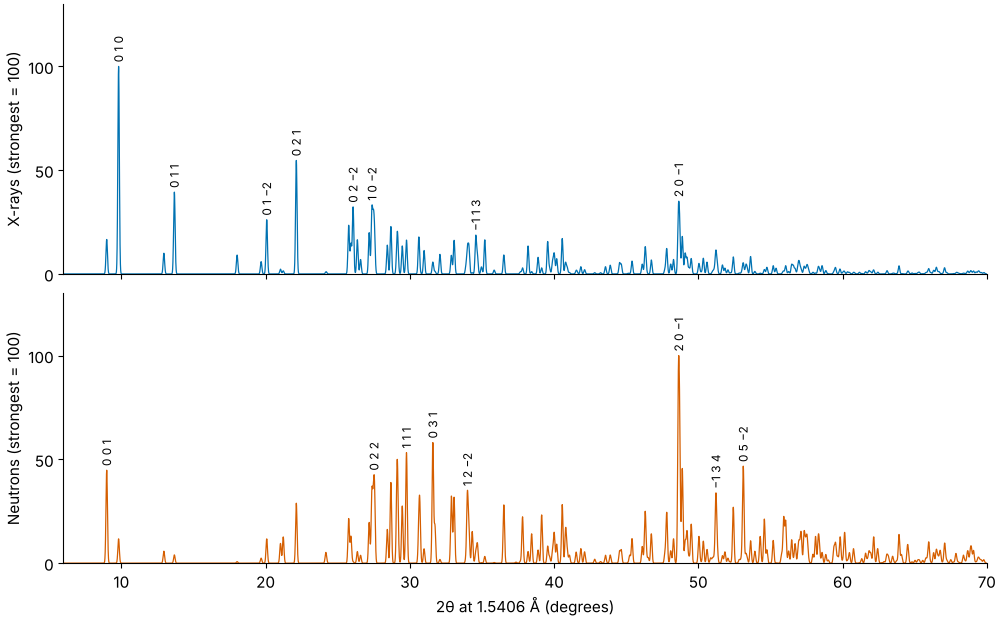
The calculated powder pattern of S777, for X-rays (top) and neutrons (bottom). Lines are given a full width of 0.12°, and some strong peaks are labelled, in the conventional cell of S777, by the reflection that adds the most at their top.

## Polymorph S777

DFT's static cell, in P1, has a = 3.731, b = 8.953 and c = 9.929 Å, with α = 93.5°, β = 100.7° and γ = 91.8°. The thermal strain comes from the learned potential's phonons in twelve strained cells. To first order it is the elastic compliance times Σ E·γ/V, where E is a mode's energy with its zero-point part, γ its Grüneisen tensor and V the volume. At 300 K that gives 0.36%, 0.85% and 1.01% along a, b and c. The cell then has a = 3.745, b = 9.029 and c = 10.030 Å, with α = 92.7°, β = 100.9° and γ = 92.0°, which is 2.2% larger in volume. The fractional coordinates are left as DFT's.

### Thermal motion

An atom of mass m has U = Σ E·e·e*/(m·ω²), averaged over the mesh's wave vectors and summed over the branches, where E is a mode's energy with its zero-point part and e the atom's part of its eigenvector. These come from the learned potential's harmonic phonons, on a mesh of 20×8×8. A finite mesh misses a little of the longest waves' motion. At 300 K the distinct sites have the following, in Å², with B = 8π²U for the mean.

| Element and Wyckoff letter | x | y | z | Least U | Middle | Greatest | Mean U | B |
| --- | --- | --- | --- | --- | --- | --- | --- | --- |
| Na a | 0.8990 | 0.0854 | 0.8294 | 0.0169 | 0.0216 | 0.0659 | 0.0348 | 2.75 |
| Na a | 0.0404 | 0.8485 | 0.1291 | 0.0182 | 0.0223 | 0.0488 | 0.0298 | 2.35 |
| Cl a | 0.4655 | 0.9589 | 0.9727 | 0.0157 | 0.0180 | 0.0692 | 0.0343 | 2.71 |
| Cl a | 0.3683 | 0.2924 | 0.7512 | 0.0155 | 0.0200 | 0.0221 | 0.0192 | 1.52 |
| Cl a | 0.9737 | 0.5798 | 0.9513 | 0.0163 | 0.0204 | 0.0236 | 0.0201 | 1.59 |
| Cl a | 0.8422 | 0.0270 | 0.5548 | 0.0126 | 0.0230 | 0.0267 | 0.0207 | 1.64 |
| Cl a | 0.6786 | 0.3954 | 0.4799 | 0.0128 | 0.0184 | 0.0216 | 0.0176 | 1.39 |
| Cl a | 0.3373 | 0.7097 | 0.6484 | 0.0166 | 0.0225 | 0.0536 | 0.0309 | 2.44 |
| Cl a | 0.1161 | 0.1304 | 0.2798 | 0.0162 | 0.0173 | 0.0347 | 0.0227 | 1.79 |
| Cl a | 0.6249 | 0.7215 | 0.2950 | 0.0149 | 0.0204 | 0.0258 | 0.0204 | 1.61 |
| Cu a | 0.4036 | 0.5423 | 0.8109 | 0.0227 | 0.0358 | 0.0412 | 0.0332 | 2.62 |
| Cu a | 0.7826 | 0.7667 | 0.5286 | 0.0216 | 0.0330 | 0.0382 | 0.0309 | 2.44 |
| Cu a | 0.2331 | 0.2209 | 0.5164 | 0.0130 | 0.0167 | 0.0249 | 0.0182 | 1.44 |
| Cu a | 0.6088 | 0.4650 | 0.2585 | 0.0168 | 0.0213 | 0.0248 | 0.0210 | 1.66 |
| Te a | 0.0305 | 0.3419 | 0.1212 | 0.0153 | 0.0182 | 0.0216 | 0.0184 | 1.45 |

| T (K) | Mean U of Na | Mean U of Cl | Mean U of Cu | Mean U of Te |
| --- | --- | --- | --- | --- |
| 0 | 0.0060 | 0.0039 | 0.0033 | 0.0020 |
| 100 | 0.0122 | 0.0087 | 0.0091 | 0.0064 |
| 200 | 0.0220 | 0.0158 | 0.0174 | 0.0124 |
| 300 | 0.0323 | 0.0232 | 0.0258 | 0.0184 |
| 400 | 0.0427 | 0.0308 | 0.0343 | 0.0245 |
| 600 | 0.0637 | 0.0459 | 0.0514 | 0.0366 |
| 900 | 0.0953 | 0.0687 | 0.0769 | 0.0549 |

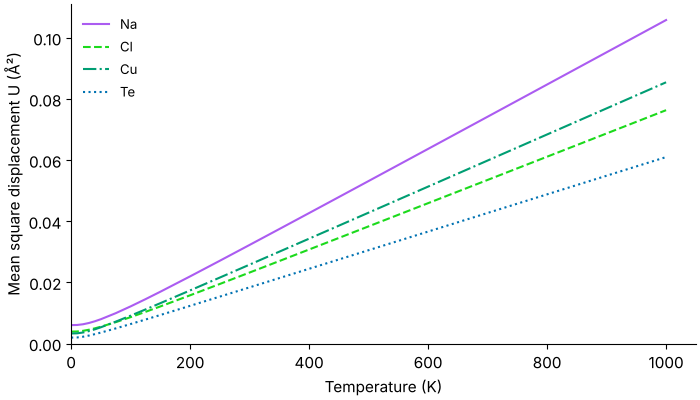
The harmonic mean square displacement along one direction in S777, averaged over directions and over each element's atoms. What remains at 0 K is zero-point motion.

### The strongest X-ray line, worked through

For 0 1 0, d = 9.0097 Å, so 2θ = 9.81° and sin θ/λ = 0.0555 per Å. Each element's sum is over its atoms in the calculated cell of 15, and holds their phases and thermal factors.

| Element | f (electrons) | Sum, real part | Imaginary part |
| --- | --- | --- | --- |
| Na | 10.49 | 1.423 | −0.303 |
| Cl | 16.40 | 0.268 | −0.206 |
| Cu | 28.34 | −1.645 | −0.051 |
| Te | 50.67 | −0.543 | 0.834 |

Adding f times each sum gives |F| = 64.6 electrons. The line's strength is |F|² times the number of equivalent reflections, 2, times the Lorentz and polarisation factor (1 + cos²2θ)/(sin²θ·cos θ) = 270.6. Neutrons have the same form without the factor 1 + cos²2θ.

### Lines

From 2θ = 3.1° to 70°, 243 distinct reflections reach 1% of the strongest for X-rays or for neutrons. These are the 150 strongest. Reflections that overlap are listed apart.

| h k l | d (Å) | 2θ (°) | Equivalents | X-ray F (electrons) | X-ray strength (strongest = 100) | Neutron F (fm) | Neutron strength (strongest = 100) |
| --- | --- | --- | --- | --- | --- | --- | --- |
| 0 0 1 | 9.8345 | 8.98 | 2 | 24.1 | 16.6 | 14.7 | 56.6 |
| 0 1 0 | 9.0097 | 9.81 | 2 | 64.6 | 100.0 | 8.2 | 14.8 |
| 0 1 −1 | 6.8314 | 12.95 | 2 | 27.0 | 10.0 | 7.6 | 7.3 |
| 0 1 1 | 6.4700 | 13.68 | 2 | 56.8 | 39.4 | 6.7 | 5.0 |
| 0 0 2 | 4.9172 | 18.03 | 2 | 36.2 | 9.1 | 3.7 | 0.9 |
| 0 2 0 | 4.5049 | 19.69 | 2 | 32.0 | 5.9 | 7.4 | 3.0 |
| 0 1 −2 | 4.4187 | 20.08 | 2 | 68.5 | 26.1 | 16.7 | 14.8 |
| 0 1 2 | 4.2206 | 21.03 | 2 | 21.3 | 2.3 | 15.7 | 12.0 |
| 0 2 −1 | 4.1829 | 21.22 | 2 | 17.4 | 1.5 | 18.3 | 15.9 |
| 0 2 1 | 4.0136 | 22.13 | 2 | 109.6 | 54.7 | 28.8 | 36.5 |
| 1 0 −1 | 3.6793 | 24.17 | 2 | 11.0 | 0.5 | 11.3 | 4.8 |
| 1 −1 0 | 3.4556 | 25.76 | 2 | 84.0 | 23.4 | 28.7 | 27.0 |
| −1 1 1 | 3.4351 | 25.92 | 2 | 66.0 | 14.2 | 22.3 | 16.2 |
| 0 2 −2 | 3.4157 | 26.07 | 2 | 99.8 | 32.1 | 5.0 | 0.8 |
| 1 1 −1 | 3.3781 | 26.36 | 2 | 72.3 | 16.5 | 15.0 | 7.0 |
| 1 1 0 | 3.3503 | 26.58 | 2 | 47.4 | 7.0 | 12.4 | 4.8 |
| 0 0 3 | 3.2782 | 27.18 | 2 | 82.0 | 19.9 | 28.9 | 24.7 |
| 1 0 −2 | 3.2561 | 27.37 | 2 | 100.2 | 29.2 | 37.5 | 41.1 |
| 1 0 1 | 3.2443 | 27.47 | 2 | 87.7 | 22.2 | 32.9 | 31.4 |
| 0 2 2 | 3.2350 | 27.55 | 2 | 78.3 | 17.6 | 37.5 | 40.7 |
| 0 1 −3 | 3.1360 | 28.44 | 2 | 71.9 | 13.9 | 27.5 | 20.5 |
| 1 −1 1 | 3.1095 | 28.69 | 2 | 93.1 | 22.8 | 42.8 | 49.1 |
| −1 1 2 | 3.0653 | 29.11 | 2 | 70.7 | 12.8 | 41.7 | 45.2 |
| 1 1 −2 | 3.0593 | 29.17 | 2 | 67.4 | 11.6 | 33.2 | 28.7 |
| 0 1 3 | 3.0280 | 29.48 | 2 | 73.7 | 13.5 | 37.0 | 34.8 |
| 0 3 0 | 3.0032 | 29.72 | 2 | 32.0 | 2.5 | 19.4 | 9.4 |
| 1 1 1 | 2.9984 | 29.77 | 2 | 77.6 | 14.7 | 49.5 | 61.1 |
| 0 3 −1 | 2.9171 | 30.62 | 2 | 87.1 | 17.4 | 28.4 | 19.1 |
| 1 −2 0 | 2.9108 | 30.69 | 2 | 21.8 | 1.1 | 36.5 | 31.4 |
| −1 2 1 | 2.8836 | 30.99 | 2 | 71.1 | 11.3 | 19.4 | 8.7 |
| 0 3 1 | 2.8295 | 31.59 | 2 | 51.7 | 5.7 | 57.2 | 73.0 |
| 1 2 −1 | 2.8169 | 31.74 | 2 | 24.3 | 1.3 | 31.7 | 22.3 |
| 1 2 0 | 2.7873 | 32.09 | 2 | 67.6 | 9.5 | 10.2 | 2.2 |
| 0 2 −3 | 2.7222 | 32.88 | 2 | 66.2 | 8.6 | 42.2 | 37.0 |
| 1 0 −3 | 2.7172 | 32.94 | 2 | 19.4 | 0.7 | 19.0 | 7.5 |
| 1 −2 1 | 2.7069 | 33.07 | 2 | 77.4 | 11.6 | 42.1 | 36.3 |
| 1 0 2 | 2.7057 | 33.08 | 2 | 49.1 | 4.7 | 13.2 | 3.6 |
| 1 −1 2 | 2.6373 | 33.97 | 2 | 6.7 | 0.1 | 20.1 | 7.9 |
| 1 2 −2 | 2.6351 | 33.99 | 2 | 80.5 | 11.8 | 41.9 | 34.2 |
| 0 3 −2 | 2.6275 | 34.10 | 2 | 82.4 | 12.3 | 33.7 | 22.0 |
| 1 1 −3 | 2.6105 | 34.32 | 2 | 18.1 | 0.6 | 31.7 | 19.2 |
| −1 1 3 | 2.5925 | 34.57 | 2 | 100.5 | 17.8 | 18.7 | 6.6 |
| 0 2 3 | 2.5845 | 34.68 | 2 | 71.2 | 8.9 | 25.1 | 11.8 |
| 1 1 2 | 2.5478 | 35.20 | 2 | 98.5 | 16.4 | 15.0 | 4.1 |
| 0 0 4 | 2.4586 | 36.52 | 2 | 76.5 | 9.1 | 45.6 | 35.5 |
| 1 −3 0 | 2.3773 | 37.81 | 2 | 45.0 | 2.9 | 41.9 | 28.2 |
| −1 3 1 | 2.3543 | 38.20 | 2 | 97.6 | 13.5 | 21.2 | 7.1 |
| 0 1 4 | 2.3397 | 38.44 | 2 | 7.3 | 0.1 | 32.4 | 16.3 |
| −1 2 3 | 2.3140 | 38.89 | 2 | 76.8 | 8.0 | 22.9 | 8.0 |
| 1 3 −1 | 2.2998 | 39.14 | 2 | 46.7 | 2.9 | 44.2 | 29.4 |
| 1 3 0 | 2.2763 | 39.56 | 2 | 99.9 | 13.1 | 23.8 | 8.3 |
| 1 2 2 | 2.2580 | 39.89 | 2 | 66.9 | 5.8 | 22.2 | 7.2 |
| 0 4 0 | 2.2524 | 40.00 | 2 | 41.4 | 2.2 | 18.1 | 4.7 |
| 1 0 −4 | 2.2516 | 40.01 | 2 | 77.0 | 7.6 | 30.6 | 13.6 |
| 1 0 3 | 2.2425 | 40.18 | 2 | 76.1 | 7.3 | 28.3 | 11.5 |
| 0 4 −1 | 2.2221 | 40.57 | 2 | 117.4 | 17.1 | 50.2 | 35.6 |
| 1 −1 3 | 2.2096 | 40.80 | 2 | 24.4 | 0.7 | 31.3 | 13.7 |
| 0 2 −4 | 2.2094 | 40.81 | 2 | 43.0 | 2.3 | 18.5 | 4.8 |
| 1 3 −2 | 2.2042 | 40.91 | 2 | 49.4 | 3.0 | 23.1 | 7.4 |
| 1 1 −4 | 2.1962 | 41.06 | 2 | 24.0 | 0.7 | 18.7 | 4.8 |
| −1 1 4 | 2.1728 | 41.53 | 2 | 32.2 | 1.2 | 22.0 | 6.5 |
| 0 3 3 | 2.1567 | 41.85 | 2 | 55.0 | 3.5 | 25.8 | 8.9 |
| 1 1 3 | 2.1440 | 42.11 | 2 | 15.8 | 0.3 | 19.6 | 5.1 |
| 1 −3 2 | 2.0759 | 43.56 | 2 | 57.5 | 3.5 | 19.7 | 4.8 |
| 1 −2 3 | 2.0611 | 43.89 | 2 | 63.7 | 4.2 | 20.1 | 5.0 |
| 1 2 −4 | 2.0327 | 44.54 | 2 | 71.8 | 5.2 | 24.3 | 7.0 |
| 1 3 −3 | 2.0275 | 44.66 | 2 | 66.9 | 4.5 | 25.5 | 7.8 |
| −1 3 3 | 2.0025 | 45.25 | 2 | 11.6 | 0.1 | 20.2 | 4.8 |
| −1 2 4 | 1.9959 | 45.40 | 2 | 80.3 | 6.2 | 35.8 | 14.9 |
| 0 0 5 | 1.9669 | 46.11 | 2 | 71.4 | 4.7 | 30.0 | 10.1 |
| 1 −4 0 | 1.9592 | 46.30 | 2 | 86.9 | 7.0 | 42.3 | 20.1 |
| 1 2 3 | 1.9579 | 46.34 | 2 | 84.9 | 6.6 | 33.1 | 12.2 |
| −1 4 1 | 1.9418 | 46.74 | 2 | 86.1 | 6.7 | 39.8 | 17.4 |
| 0 4 −3 | 1.9056 | 47.69 | 2 | 48.9 | 2.1 | 23.1 | 5.7 |
| 1 −4 1 | 1.9018 | 47.79 | 2 | 66.4 | 3.8 | 23.6 | 5.9 |
| 1 4 −1 | 1.9009 | 47.81 | 2 | 85.6 | 6.3 | 43.8 | 20.3 |
| 0 1 5 | 1.9002 | 47.83 | 2 | 55.5 | 2.6 | 22.4 | 5.3 |
| 1 0 −5 | 1.8907 | 48.08 | 2 | 75.1 | 4.8 | 26.8 | 7.5 |
| 1 4 0 | 1.8835 | 48.28 | 2 | 73.4 | 4.5 | 35.5 | 13.2 |
| 2 0 −1 | 1.8712 | 48.62 | 2 | 181.6 | 27.2 | 98.5 | 100.0 |
| 1 −1 4 | 1.8682 | 48.70 | 2 | 162.8 | 21.7 | 85.4 | 74.9 |
| 1 1 −5 | 1.8615 | 48.89 | 2 | 149.0 | 18.1 | 75.1 | 57.6 |
| 1 −3 3 | 1.8549 | 49.07 | 2 | 74.9 | 4.5 | 26.7 | 7.3 |
| 0 3 4 | 1.8535 | 49.11 | 2 | 71.0 | 4.1 | 26.0 | 6.8 |
| 1 4 −2 | 1.8497 | 49.22 | 2 | 96.4 | 7.4 | 43.2 | 18.8 |
| 0 2 −5 | 1.8397 | 49.51 | 2 | 89.7 | 6.4 | 37.2 | 13.8 |
| −1 1 5 | 1.8395 | 49.51 | 2 | 13.5 | 0.1 | 25.9 | 6.7 |
| 1 3 −4 | 1.8216 | 50.03 | 2 | 74.8 | 4.3 | 34.1 | 11.4 |
| 1 1 4 | 1.8205 | 50.06 | 2 | 9.5 | 0.1 | 22.6 | 5.0 |
| 0 4 3 | 1.8109 | 50.35 | 2 | 97.2 | 7.2 | 35.3 | 12.1 |
| 0 5 0 | 1.8019 | 50.62 | 2 | 47.7 | 1.7 | 21.7 | 4.5 |
| −1 3 4 | 1.7821 | 51.22 | 2 | 117.2 | 10.0 | 64.9 | 39.8 |
| 1 −2 4 | 1.7792 | 51.31 | 2 | 71.7 | 3.8 | 30.3 | 8.6 |
| 0 2 5 | 1.7676 | 51.67 | 2 | 77.7 | 4.3 | 22.1 | 4.6 |
| 1 2 −5 | 1.7621 | 51.84 | 2 | 62.7 | 2.8 | 27.2 | 6.9 |
| 1 3 3 | 1.7439 | 52.43 | 2 | 105.9 | 7.8 | 58.5 | 31.1 |
| −1 4 3 | 1.7236 | 53.09 | 2 | 49.2 | 1.6 | 45.6 | 18.5 |
| 0 5 −2 | 1.7225 | 53.13 | 2 | 70.7 | 3.4 | 67.6 | 40.7 |
| −2 2 2 | 1.7176 | 53.29 | 2 | 76.6 | 3.9 | 24.0 | 5.1 |
| 0 4 −4 | 1.7079 | 53.62 | 2 | 107.6 | 7.6 | 35.7 | 11.2 |
| 1 2 4 | 1.6994 | 53.91 | 2 | 41.0 | 1.1 | 25.4 | 5.6 |
| 2 2 −2 | 1.6891 | 54.27 | 2 | 10.0 | 0.1 | 23.9 | 4.9 |
| 0 3 −5 | 1.6881 | 54.30 | 2 | 21.8 | 0.3 | 37.3 | 12.0 |
| 1 4 2 | 1.6802 | 54.58 | 2 | 58.0 | 2.1 | 56.1 | 26.8 |
| 2 2 0 | 1.6752 | 54.75 | 2 | 71.4 | 3.2 | 30.9 | 8.1 |
| 0 5 2 | 1.6629 | 55.19 | 2 | 80.3 | 4.0 | 40.6 | 13.8 |
| 1 −5 0 | 1.6469 | 55.77 | 2 | 9.5 | 0.1 | 24.8 | 5.1 |
| 1 −4 3 | 1.6429 | 55.92 | 2 | 34.8 | 0.7 | 56.1 | 25.8 |
| −2 2 3 | 1.6396 | 56.05 | 2 | 49.1 | 1.4 | 39.0 | 12.4 |
| 0 0 6 | 1.6391 | 56.06 | 2 | 65.7 | 2.6 | 40.2 | 13.2 |
| −1 5 1 | 1.6338 | 56.26 | 2 | 44.5 | 1.2 | 30.2 | 7.4 |
| 0 1 −6 | 1.6283 | 56.47 | 2 | 58.9 | 2.0 | 33.5 | 9.1 |
| 2 0 −4 | 1.6281 | 56.48 | 2 | 63.5 | 2.4 | 25.1 | 5.1 |
| 1 3 −5 | 1.6219 | 56.71 | 2 | 53.8 | 1.7 | 32.9 | 8.7 |
| 1 −5 1 | 1.6149 | 56.98 | 2 | 91.0 | 4.8 | 34.6 | 9.5 |
| 2 −1 2 | 1.6126 | 57.07 | 2 | 59.3 | 2.0 | 29.3 | 6.8 |
| 1 4 −4 | 1.6109 | 57.13 | 2 | 20.6 | 0.2 | 42.4 | 14.3 |
| 0 3 5 | 1.6058 | 57.33 | 2 | 77.9 | 3.4 | 47.5 | 17.8 |
| 2 1 −4 | 1.6013 | 57.51 | 2 | 44.1 | 1.1 | 26.8 | 5.6 |
| 2 2 1 | 1.6007 | 57.53 | 2 | 52.5 | 1.5 | 26.5 | 5.5 |
| 1 5 0 | 1.5902 | 57.95 | 2 | 38.4 | 0.8 | 26.4 | 5.4 |
| −2 3 2 | 1.5857 | 58.13 | 2 | 28.8 | 0.5 | 45.9 | 16.2 |
| 2 1 2 | 1.5808 | 58.32 | 2 | 56.3 | 1.7 | 37.0 | 10.5 |
| −1 3 5 | 1.5791 | 58.39 | 2 | 35.4 | 0.7 | 30.6 | 7.2 |
| 1 5 −2 | 1.5746 | 58.58 | 2 | 83.0 | 3.7 | 28.8 | 6.3 |
| 2 −2 2 | 1.5548 | 59.40 | 2 | 44.5 | 1.0 | 34.7 | 9.0 |
| 2 3 −2 | 1.5523 | 59.50 | 2 | 70.9 | 2.6 | 33.1 | 8.2 |
| 2 −3 1 | 1.5449 | 59.82 | 2 | 67.1 | 2.3 | 32.9 | 8.0 |
| 0 5 3 | 1.5440 | 59.86 | 2 | 2.1 | 0.0 | 31.7 | 7.4 |
| 1 2 −6 | 1.5380 | 60.11 | 2 | 17.6 | 0.2 | 29.4 | 6.3 |
| 2 3 0 | 1.5370 | 60.15 | 2 | 26.4 | 0.4 | 43.2 | 13.7 |
| 2 2 −4 | 1.5296 | 60.48 | 2 | 38.1 | 0.7 | 29.6 | 6.3 |
| 0 4 −5 | 1.5233 | 60.75 | 2 | 36.2 | 0.7 | 34.4 | 8.5 |
| 2 2 2 | 1.4992 | 61.84 | 2 | 57.5 | 1.6 | 31.5 | 7.0 |
| 0 6 −1 | 1.4966 | 61.95 | 2 | 45.7 | 1.0 | 28.9 | 5.8 |
| 2 0 −5 | 1.4921 | 62.16 | 2 | 50.0 | 1.2 | 44.0 | 13.5 |
| 2 0 3 | 1.4860 | 62.45 | 2 | 42.7 | 0.9 | 28.4 | 5.6 |
| 2 −4 0 | 1.4554 | 63.91 | 2 | 93.9 | 3.9 | 51.0 | 17.4 |
| 2 1 3 | 1.4521 | 64.07 | 2 | 5.2 | 0.0 | 26.6 | 4.7 |
| 0 4 5 | 1.4431 | 64.52 | 2 | 51.8 | 1.2 | 34.9 | 8.0 |
| 0 6 2 | 1.4148 | 65.98 | 2 | 69.4 | 2.0 | 41.4 | 11.0 |
| 2 4 −2 | 1.4084 | 66.31 | 2 | 63.5 | 1.7 | 31.6 | 6.4 |
| 0 0 7 | 1.4049 | 66.50 | 2 | 83.2 | 2.8 | 33.5 | 7.1 |
| 0 1 −7 | 1.3998 | 66.77 | 2 | 9.2 | 0.0 | 33.5 | 7.1 |
| 2 3 2 | 1.3944 | 67.07 | 2 | 56.4 | 1.3 | 30.7 | 5.9 |
| −1 1 7 | 1.3801 | 67.85 | 2 | 27.1 | 0.3 | 30.0 | 5.5 |
| 1 1 6 | 1.3709 | 68.37 | 2 | 30.9 | 0.4 | 27.9 | 4.7 |
| −1 6 2 | 1.3652 | 68.70 | 2 | 45.6 | 0.8 | 29.8 | 5.4 |
| 0 4 −6 | 1.3611 | 68.94 | 2 | 45.6 | 0.8 | 34.7 | 7.3 |
| 2 0 −6 | 1.3586 | 69.08 | 2 | 61.4 | 1.4 | 35.6 | 7.6 |

## Limits

As a test, six supercells were drawn from the harmonic phonons' own distribution of displacements, with zero-point motion. This is the rms force that the harmonic constants miss in them, as a share of the whole, at the first of 100, 300 and 600 K where it passes 40%. The test's supercell is smaller than the phonons', and has harmonic constants of its own. A large share need not shift an element's mean frequency much.

| T (K) | All atoms of S777 | Na | Cl | Cu | Te |
| --- | --- | --- | --- | --- | --- |
| 300 | 41% | 40% | 40% | 45% | 27% |

Texture, absorption, anomalous scattering and diffuse scattering are left out. The neutron pattern is the nuclei's alone, with no magnetic lines. In S777 41% of the rms force at 300 K isn't harmonic, so its values at that temperature and above are rough. No separate long-range electric term is added to the phonons, so the splitting of longitudinal from transverse optical modes is missing at Γ and rough near it.
